# The melt: density, structure, diffusion, conductivity and viscosity: KRbTa3AuO9, polymorph F1

The nominal charges in KRbTa3AuO9 are K +1, Rb +1, Ta +5, Au +1 and O -2.

Classical molecular dynamics of the melt in a learned interatomic potential, with diffusion from mean squared displacements and viscosity from the Green–Kubo relation. A melt has no memory of a polymorph, so this holds for the composition. The box holds 480 atoms for 82 ps, so the melt cannot part into two liquids or lose a gas as a real one might, and diffusion in so small a box is somewhat too slow. The nuclei are classical, and the potential has no explicit electrons.

A box of 480 atoms was melted at 2720 K and drawn out into a cube. Copies were run at 1.05, 1.2 and 1.35 times 1970 K, from which a slab of polymorph F1 showed signs of melting beside its melt in the runs on the crystal. The melting point may lie well below that. Each settled for 12 ps and was measured for 20 ps at zero pressure, and then ran for 50 ps at its mean volume with a weak thermostat. The time step was 2 fs.

A run is left out if it swelled to over 2.5 times the volume of the crystal at rest, as when something boils off, or if its volume drifted steadily by over 6% from the first three tenths of the measured stretch to the last three. So is any run hotter than one that swelled.

| T (K) | Volume over the crystal's | Drift (%) | Kept |
| --- | --- | --- | --- |
| 2070 | 1.39 ± 0.02 | 1.8 | yes |
| 2360 | 1.45 ± 0.03 | 3.8 | yes |
| 2660 | 1.57 ± 0.02 | -1.0 | yes |

At 2360 K the volume still changed by over 3%, so the values there are rough.

## Density and heat capacity

The enthalpy is measured from the crystal at rest, whose volume is 15.54 Å³ per atom. Errors are from five blocks, and are doubled, since a melt's blocks are correlated. The density is 1.66054 × 67.224/V, where 67.224 is the mean atomic mass.

| T set (K) | T found (K) | Enthalpy (meV/atom) | V (Å³/atom) | Density (g/cm³) |
| --- | --- | --- | --- | --- |
| 2070 | 2067 | 755.6 ± 13.2 | 21.54 ± 0.30 | 5.183 ± 0.073 |
| 2360 | 2403 | 882.0 ± 5.1 | 22.58 ± 0.41 | 4.944 ± 0.090 |
| 2660 | 2662 | 979.1 ± 7.3 | 24.36 ± 0.28 | 4.582 ± 0.052 |

A melt that is still settling, or boiling, shows a drift. These are successive tenths of each measured stretch, as the enthalpy and V.

| Tenth | 2070 K | 2360 K | 2660 K |
| --- | --- | --- | --- |
| 1 | 760.6, 21.30 | 881.6, 22.61 | 971.7, 24.67 |
| 2 | 750.3, 21.30 | 865.6, 21.69 | 972.4, 24.55 |
| 3 | 751.1, 21.34 | 873.0, 21.63 | 972.8, 24.18 |
| 4 | 735.9, 21.02 | 889.6, 22.46 | 975.3, 24.04 |
| 5 | 748.3, 21.70 | 888.8, 23.06 | 975.8, 24.09 |
| 6 | 748.3, 22.12 | 875.9, 22.91 | 988.0, 24.44 |
| 7 | 732.2, 21.52 | 885.1, 23.03 | 1016.6, 25.03 |
| 8 | 767.4, 21.32 | 894.6, 23.01 | 967.7, 24.50 |
| 9 | 783.3, 21.77 | 898.1, 22.53 | 985.7, 24.07 |
| 10 | 778.6, 21.99 | 867.5, 22.89 | 965.0, 24.06 |

A straight line's slope is Σ (T − T̄) y / Σ (T − T̄)², with the temperatures found, and its error is from the points' errors or their scatter, whichever is larger. With y = ln V the expansion is 36.32/178001 = 204 ± 43 × 10⁻⁶/K, and with y the enthalpy the heat capacity is 66863/178001 = 0.3756 meV/K per atom, or 4.36 ± 0.30 k.

## Structure

g(r) is the density of one element's atoms at a distance r from another's, over their mean density. It was gathered in steps of 0.05 Å, and is printed in steps of 0.1 Å from the first that isn't empty.

At 2070 K:

| r (Å) | O–O | O–K | O–Rb | O–Ta | O–Au | K–K | K–Rb | K–Ta | K–Au | Rb–Rb | Rb–Ta | Rb–Au | Ta–Ta | Ta–Au | Au–Au |
| --- | --- | --- | --- | --- | --- | --- | --- | --- | --- | --- | --- | --- | --- | --- | --- |
| 1.05 | 0.01 | 0 | 0 | 0 | 0 | 0 | 0 | 0 | 0 | 0 | 0 | 0 | 0 | 0 | 0 |
| 1.15 | 0.07 | 0 | 0 | 0 | 0 | 0 | 0 | 0 | 0 | 0 | 0 | 0 | 0 | 0 | 0 |
| 1.25 | 0.11 | 0 | 0 | 0 | 0 | 0 | 0 | 0 | 0 | 0 | 0 | 0 | 0 | 0 | 0 |
| 1.35 | 0.02 | 0 | 0 | 0 | 0 | 0 | 0 | 0 | 0 | 0 | 0 | 0 | 0 | 0 | 0 |
| 1.45 | 0.04 | 0 | 0 | 0 | 0 | 0 | 0 | 0 | 0 | 0 | 0 | 0 | 0 | 0 | 0 |
| 1.55 | 0.04 | 0 | 0 | 0.01 | 0 | 0 | 0 | 0 | 0 | 0 | 0 | 0 | 0 | 0 | 0 |
| 1.65 | 0.01 | 0 | 0 | 0.84 | 0 | 0 | 0 | 0 | 0 | 0 | 0 | 0 | 0 | 0 | 0 |
| 1.75 | 0.01 | 0 | 0 | 5.69 | 0.08 | 0 | 0 | 0 | 0 | 0 | 0 | 0 | 0 | 0 | 0 |
| 1.85 | 0 | 0 | 0 | 9.79 | 0.79 | 0 | 0 | 0 | 0 | 0 | 0 | 0 | 0 | 0 | 0 |
| 1.95 | 0 | 0 | 0 | 8.84 | 2.06 | 0 | 0 | 0 | 0 | 0 | 0 | 0 | 0 | 0 | 0 |
| 2.05 | 0.01 | 0.04 | 0 | 5.50 | 2.25 | 0 | 0 | 0 | 0 | 0 | 0 | 0 | 0 | 0 | 0 |
| 2.15 | 0.05 | 0.18 | 0.02 | 2.94 | 1.67 | 0 | 0 | 0 | 0 | 0 | 0 | 0 | 0 | 0 | 0 |
| 2.25 | 0.19 | 0.49 | 0.09 | 1.53 | 1.07 | 0 | 0 | 0 | 0 | 0 | 0 | 0 | 0 | 0 | 0.28 |
| 2.35 | 0.51 | 0.91 | 0.35 | 0.82 | 0.65 | 0 | 0 | 0 | 0 | 0 | 0 | 0 | 0 | 0 | 1.66 |
| 2.45 | 0.99 | 1.35 | 0.70 | 0.48 | 0.45 | 0 | 0 | 0 | 0.01 | 0 | 0 | 0.01 | 0 | 0.01 | 5.71 |
| 2.55 | 1.54 | 1.67 | 1.14 | 0.30 | 0.42 | 0 | 0 | 0 | 0.04 | 0 | 0 | 0.01 | 0 | 0.04 | 10.76 |
| 2.65 | 2.02 | 1.71 | 1.49 | 0.23 | 0.40 | 0.05 | 0 | 0.01 | 0.13 | 0.02 | 0 | 0.04 | 0.01 | 0.13 | 12.09 |
| 2.75 | 2.37 | 1.74 | 1.54 | 0.20 | 0.45 | 0 | 0.05 | 0.01 | 0.18 | 0.02 | 0 | 0.12 | 0.04 | 0.35 | 11.74 |
| 2.85 | 2.54 | 1.69 | 1.63 | 0.19 | 0.47 | 0.17 | 0.13 | 0.01 | 0.50 | 0.11 | 0.01 | 0.28 | 0.25 | 0.55 | 9.99 |
| 2.95 | 2.43 | 1.38 | 1.49 | 0.20 | 0.54 | 0.32 | 0.20 | 0.08 | 0.79 | 0.10 | 0.01 | 0.30 | 0.75 | 0.65 | 7.89 |
| 3.05 | 2.20 | 1.32 | 1.42 | 0.22 | 0.61 | 0.32 | 0.27 | 0.20 | 0.86 | 0.16 | 0.09 | 0.50 | 1.39 | 0.93 | 5.64 |
| 3.15 | 1.82 | 1.22 | 1.36 | 0.24 | 0.63 | 0.48 | 0.37 | 0.39 | 1.08 | 0.31 | 0.15 | 0.78 | 1.93 | 1.07 | 4.24 |
| 3.25 | 1.41 | 1.08 | 1.26 | 0.32 | 0.63 | 0.58 | 0.66 | 0.68 | 1.20 | 0.51 | 0.30 | 1.13 | 2.12 | 1.12 | 3.49 |
| 3.35 | 1.13 | 1.01 | 1.12 | 0.38 | 0.68 | 0.75 | 0.76 | 0.99 | 1.29 | 0.47 | 0.55 | 1.09 | 2.22 | 1.29 | 2.98 |
| 3.45 | 0.91 | 0.94 | 1.05 | 0.50 | 0.72 | 0.77 | 0.79 | 1.39 | 1.38 | 0.55 | 0.89 | 1.22 | 2.37 | 1.29 | 2.87 |
| 3.55 | 0.82 | 0.93 | 1.01 | 0.58 | 0.71 | 0.84 | 0.89 | 1.60 | 1.29 | 0.69 | 1.16 | 1.19 | 2.51 | 1.40 | 2.37 |
| 3.65 | 0.77 | 0.89 | 0.96 | 0.68 | 0.77 | 0.99 | 1.18 | 1.87 | 1.28 | 0.77 | 1.57 | 1.15 | 2.69 | 1.28 | 2.07 |
| 3.75 | 0.79 | 0.87 | 0.96 | 0.79 | 0.78 | 0.90 | 1.05 | 1.99 | 1.19 | 0.90 | 1.81 | 1.14 | 2.67 | 1.20 | 1.91 |
| 3.85 | 0.82 | 0.84 | 0.90 | 0.89 | 0.83 | 1.00 | 1.06 | 2.18 | 1.36 | 1.05 | 2.11 | 1.26 | 2.14 | 1.05 | 2.00 |
| 3.95 | 0.82 | 0.87 | 0.89 | 1.00 | 0.84 | 1.35 | 1.23 | 2.06 | 1.20 | 0.93 | 2.07 | 1.31 | 1.47 | 0.85 | 1.84 |
| 4.05 | 0.81 | 0.86 | 0.89 | 1.14 | 0.89 | 1.36 | 1.16 | 2.14 | 1.10 | 0.81 | 2.04 | 1.09 | 0.96 | 0.75 | 1.65 |
| 4.15 | 0.76 | 0.88 | 0.88 | 1.22 | 0.92 | 1.23 | 1.07 | 1.95 | 1.24 | 1.10 | 2.03 | 1.01 | 0.64 | 0.73 | 1.69 |
| 4.25 | 0.71 | 0.91 | 0.88 | 1.31 | 0.96 | 1.08 | 1.22 | 1.75 | 0.94 | 1.10 | 1.97 | 1.06 | 0.52 | 0.68 | 1.63 |
| 4.35 | 0.70 | 0.87 | 0.91 | 1.41 | 1.01 | 1.23 | 1.26 | 1.61 | 1.07 | 1.24 | 1.79 | 0.97 | 0.47 | 0.65 | 1.68 |
| 4.45 | 0.72 | 0.94 | 0.90 | 1.41 | 1.08 | 1.16 | 1.21 | 1.46 | 1.02 | 1.12 | 1.70 | 0.92 | 0.41 | 0.66 | 1.73 |
| 4.55 | 0.75 | 0.96 | 0.94 | 1.41 | 1.11 | 1.03 | 1.16 | 1.30 | 0.96 | 1.21 | 1.57 | 0.85 | 0.42 | 0.67 | 1.84 |
| 4.65 | 0.80 | 1.04 | 0.97 | 1.39 | 1.13 | 1.34 | 1.19 | 1.14 | 0.92 | 1.10 | 1.30 | 0.87 | 0.41 | 0.70 | 1.83 |
| 4.75 | 0.85 | 1.04 | 1.04 | 1.31 | 1.09 | 1.19 | 1.20 | 1.05 | 0.87 | 1.14 | 1.25 | 0.88 | 0.48 | 0.73 | 1.89 |
| 4.85 | 0.90 | 1.12 | 1.03 | 1.21 | 1.06 | 1.13 | 1.15 | 0.94 | 0.93 | 1.16 | 1.21 | 0.84 | 0.50 | 0.71 | 1.85 |
| 4.95 | 0.96 | 1.16 | 1.09 | 1.09 | 1.01 | 1.03 | 1.08 | 0.93 | 0.88 | 1.00 | 1.00 | 0.80 | 0.52 | 0.75 | 1.98 |
| 5.05 | 1.03 | 1.22 | 1.15 | 1.00 | 1.00 | 0.95 | 1.07 | 0.86 | 0.90 | 1.05 | 0.95 | 0.87 | 0.56 | 0.81 | 1.88 |
| 5.15 | 1.08 | 1.22 | 1.19 | 0.93 | 0.95 | 0.96 | 1.01 | 0.84 | 0.92 | 0.86 | 0.94 | 0.80 | 0.63 | 0.87 | 1.91 |
| 5.25 | 1.14 | 1.19 | 1.18 | 0.87 | 0.92 | 1.06 | 1.08 | 0.75 | 0.91 | 0.97 | 0.90 | 0.80 | 0.70 | 0.85 | 1.98 |
| 5.35 | 1.15 | 1.22 | 1.24 | 0.86 | 0.90 | 0.94 | 1.08 | 0.79 | 0.88 | 0.87 | 0.84 | 0.80 | 0.74 | 0.87 | 1.63 |
| 5.45 | 1.17 | 1.20 | 1.25 | 0.85 | 0.90 | 0.92 | 0.97 | 0.77 | 1.00 | 1.07 | 0.88 | 0.83 | 0.80 | 0.92 | 1.73 |
| 5.55 | 1.15 | 1.19 | 1.22 | 0.82 | 0.90 | 0.92 | 0.94 | 0.75 | 0.93 | 0.88 | 0.82 | 0.72 | 0.85 | 0.94 | 1.57 |
| 5.65 | 1.13 | 1.14 | 1.15 | 0.83 | 0.89 | 0.85 | 0.92 | 0.80 | 0.91 | 0.93 | 0.82 | 0.85 | 0.95 | 1.00 | 1.51 |
| 5.75 | 1.11 | 1.07 | 1.13 | 0.84 | 0.91 | 0.87 | 0.86 | 0.78 | 0.89 | 0.93 | 0.80 | 0.85 | 0.97 | 1.03 | 1.32 |
| 5.85 | 1.09 | 1.04 | 1.13 | 0.84 | 0.92 | 0.81 | 0.82 | 0.84 | 0.95 | 0.79 | 0.81 | 0.83 | 1.04 | 1.06 | 1.37 |
| 5.95 | 1.04 | 1.01 | 1.10 | 0.83 | 0.94 | 0.86 | 0.83 | 0.86 | 0.94 | 0.87 | 0.87 | 0.89 | 1.10 | 1.03 | 1.22 |

At 2360 K:

| r (Å) | O–O | O–K | O–Rb | O–Ta | O–Au | K–K | K–Rb | K–Ta | K–Au | Rb–Rb | Rb–Ta | Rb–Au | Ta–Ta | Ta–Au | Au–Au |
| --- | --- | --- | --- | --- | --- | --- | --- | --- | --- | --- | --- | --- | --- | --- | --- |
| 1.15 | 0.03 | 0 | 0 | 0 | 0 | 0 | 0 | 0 | 0 | 0 | 0 | 0 | 0 | 0 | 0 |
| 1.25 | 0.05 | 0 | 0 | 0 | 0 | 0 | 0 | 0 | 0 | 0 | 0 | 0 | 0 | 0 | 0 |
| 1.35 | 0.02 | 0 | 0 | 0 | 0 | 0 | 0 | 0 | 0 | 0 | 0 | 0 | 0 | 0 | 0 |
| 1.45 | 0.01 | 0 | 0 | 0 | 0 | 0 | 0 | 0 | 0 | 0 | 0 | 0 | 0 | 0 | 0 |
| 1.55 | 0.02 | 0 | 0 | 0.02 | 0 | 0 | 0 | 0 | 0 | 0 | 0 | 0 | 0 | 0 | 0 |
| 1.65 | 0 | 0 | 0 | 1.12 | 0 | 0 | 0 | 0 | 0 | 0 | 0 | 0 | 0 | 0 | 0 |
| 1.75 | 0 | 0 | 0 | 6.27 | 0.13 | 0 | 0 | 0 | 0 | 0 | 0 | 0 | 0 | 0 | 0 |
| 1.85 | 0 | 0 | 0 | 10.05 | 1.17 | 0 | 0 | 0 | 0 | 0 | 0 | 0 | 0 | 0 | 0 |
| 1.95 | 0 | 0.01 | 0 | 8.74 | 2.67 | 0 | 0 | 0 | 0 | 0 | 0 | 0 | 0 | 0 | 0 |
| 2.05 | 0.01 | 0.04 | 0 | 5.50 | 2.92 | 0 | 0 | 0 | 0 | 0 | 0 | 0 | 0 | 0 | 0 |
| 2.15 | 0.06 | 0.18 | 0.02 | 2.92 | 2.02 | 0 | 0 | 0 | 0 | 0 | 0 | 0 | 0 | 0 | 0 |
| 2.25 | 0.22 | 0.54 | 0.14 | 1.51 | 1.24 | 0 | 0 | 0 | 0 | 0 | 0 | 0 | 0 | 0 | 0.13 |
| 2.35 | 0.53 | 0.90 | 0.40 | 0.83 | 0.76 | 0 | 0 | 0 | 0 | 0 | 0 | 0 | 0 | 0.01 | 1.04 |
| 2.45 | 0.98 | 1.36 | 0.75 | 0.47 | 0.50 | 0.02 | 0 | 0 | 0.01 | 0 | 0 | 0 | 0 | 0.03 | 4.14 |
| 2.55 | 1.47 | 1.64 | 1.07 | 0.33 | 0.49 | 0 | 0.02 | 0 | 0.07 | 0 | 0 | 0.05 | 0 | 0.11 | 6.76 |
| 2.65 | 1.95 | 1.65 | 1.38 | 0.25 | 0.42 | 0.10 | 0.03 | 0.01 | 0.19 | 0.02 | 0 | 0.07 | 0.01 | 0.26 | 7.89 |
| 2.75 | 2.30 | 1.68 | 1.49 | 0.22 | 0.51 | 0.14 | 0.07 | 0.01 | 0.24 | 0.07 | 0 | 0.19 | 0.04 | 0.51 | 6.80 |
| 2.85 | 2.46 | 1.54 | 1.55 | 0.20 | 0.53 | 0.20 | 0.11 | 0.02 | 0.57 | 0.05 | 0.01 | 0.31 | 0.27 | 0.80 | 5.71 |
| 2.95 | 2.46 | 1.42 | 1.43 | 0.21 | 0.57 | 0.23 | 0.28 | 0.09 | 0.71 | 0.20 | 0.02 | 0.52 | 0.78 | 0.94 | 4.90 |
| 3.05 | 2.19 | 1.35 | 1.40 | 0.23 | 0.64 | 0.38 | 0.31 | 0.21 | 0.82 | 0.13 | 0.08 | 0.79 | 1.38 | 1.16 | 3.41 |
| 3.15 | 1.82 | 1.18 | 1.26 | 0.24 | 0.68 | 0.37 | 0.41 | 0.41 | 1.08 | 0.27 | 0.15 | 1.04 | 1.87 | 1.40 | 3.29 |
| 3.25 | 1.48 | 1.08 | 1.24 | 0.32 | 0.70 | 0.65 | 0.49 | 0.72 | 1.32 | 0.35 | 0.36 | 1.25 | 2.02 | 1.39 | 2.58 |
| 3.35 | 1.18 | 1.04 | 1.09 | 0.37 | 0.75 | 0.50 | 0.47 | 1.00 | 1.47 | 0.62 | 0.63 | 1.33 | 2.14 | 1.51 | 2.28 |
| 3.45 | 0.98 | 0.95 | 1.06 | 0.45 | 0.77 | 0.62 | 0.72 | 1.35 | 1.35 | 0.55 | 0.86 | 1.45 | 2.24 | 1.64 | 2.11 |
| 3.55 | 0.84 | 0.92 | 0.97 | 0.56 | 0.80 | 0.71 | 0.81 | 1.66 | 1.33 | 0.66 | 1.16 | 1.54 | 2.57 | 1.51 | 1.57 |
| 3.65 | 0.80 | 0.88 | 0.95 | 0.67 | 0.83 | 0.76 | 0.90 | 1.79 | 1.19 | 0.83 | 1.44 | 1.51 | 2.66 | 1.40 | 1.67 |
| 3.75 | 0.79 | 0.88 | 0.91 | 0.77 | 0.87 | 0.94 | 0.86 | 1.93 | 1.29 | 0.96 | 1.70 | 1.72 | 2.56 | 1.31 | 1.71 |
| 3.85 | 0.80 | 0.87 | 0.87 | 0.86 | 0.88 | 0.94 | 1.15 | 2.01 | 1.51 | 1.00 | 1.78 | 1.43 | 2.08 | 1.12 | 1.33 |
| 3.95 | 0.81 | 0.87 | 0.87 | 1.01 | 0.90 | 1.05 | 1.06 | 2.00 | 1.20 | 1.13 | 1.85 | 1.43 | 1.48 | 0.97 | 1.38 |
| 4.05 | 0.79 | 0.90 | 0.90 | 1.11 | 0.95 | 1.06 | 1.06 | 1.96 | 1.11 | 0.99 | 1.90 | 1.38 | 0.97 | 0.82 | 1.21 |
| 4.15 | 0.76 | 0.90 | 0.87 | 1.21 | 0.96 | 1.10 | 1.13 | 1.90 | 1.16 | 1.14 | 1.88 | 1.37 | 0.64 | 0.69 | 1.11 |
| 4.25 | 0.72 | 0.89 | 0.88 | 1.30 | 1.00 | 1.22 | 1.20 | 1.78 | 1.19 | 1.20 | 1.82 | 1.27 | 0.47 | 0.68 | 1.08 |
| 4.35 | 0.71 | 0.93 | 0.89 | 1.40 | 1.07 | 0.89 | 1.26 | 1.70 | 1.06 | 1.28 | 1.79 | 1.10 | 0.45 | 0.68 | 1.10 |
| 4.45 | 0.72 | 1.00 | 0.91 | 1.40 | 1.09 | 1.13 | 1.18 | 1.52 | 1.23 | 1.08 | 1.60 | 1.09 | 0.40 | 0.68 | 1.23 |
| 4.55 | 0.75 | 0.99 | 0.92 | 1.39 | 1.13 | 1.21 | 1.13 | 1.41 | 0.97 | 1.40 | 1.50 | 1.11 | 0.43 | 0.70 | 1.28 |
| 4.65 | 0.79 | 1.03 | 0.97 | 1.35 | 1.14 | 1.17 | 1.12 | 1.24 | 0.86 | 1.12 | 1.35 | 1.02 | 0.48 | 0.71 | 1.26 |
| 4.75 | 0.82 | 1.09 | 1.01 | 1.28 | 1.09 | 1.13 | 1.08 | 1.13 | 0.93 | 1.04 | 1.22 | 1.04 | 0.47 | 0.76 | 1.29 |
| 4.85 | 0.90 | 1.15 | 1.05 | 1.18 | 1.07 | 0.98 | 1.11 | 1.07 | 0.81 | 1.10 | 1.14 | 0.92 | 0.52 | 0.73 | 1.32 |
| 4.95 | 0.95 | 1.17 | 1.06 | 1.10 | 1.04 | 0.97 | 1.15 | 1.01 | 0.89 | 1.18 | 1.05 | 0.91 | 0.54 | 0.79 | 1.35 |
| 5.05 | 1.00 | 1.25 | 1.11 | 1.00 | 1.00 | 0.96 | 0.99 | 0.90 | 0.84 | 1.06 | 1.00 | 0.90 | 0.60 | 0.77 | 1.23 |
| 5.15 | 1.06 | 1.26 | 1.18 | 0.94 | 0.99 | 0.92 | 1.03 | 0.92 | 0.87 | 1.03 | 0.95 | 0.91 | 0.65 | 0.81 | 1.26 |
| 5.25 | 1.09 | 1.24 | 1.20 | 0.91 | 0.93 | 0.92 | 1.06 | 0.92 | 0.88 | 1.13 | 0.88 | 0.92 | 0.68 | 0.83 | 1.25 |
| 5.35 | 1.12 | 1.23 | 1.20 | 0.85 | 0.94 | 0.86 | 0.88 | 0.91 | 0.88 | 0.95 | 0.88 | 0.85 | 0.74 | 0.89 | 1.28 |
| 5.45 | 1.14 | 1.21 | 1.17 | 0.86 | 0.93 | 0.79 | 0.96 | 0.85 | 0.93 | 0.99 | 0.86 | 0.92 | 0.82 | 0.91 | 1.22 |
| 5.55 | 1.16 | 1.17 | 1.20 | 0.84 | 0.88 | 0.87 | 0.91 | 0.86 | 0.92 | 0.86 | 0.86 | 0.87 | 0.87 | 0.96 | 1.21 |
| 5.65 | 1.12 | 1.15 | 1.16 | 0.84 | 0.91 | 0.82 | 0.96 | 0.86 | 0.99 | 0.91 | 0.81 | 0.95 | 0.91 | 0.97 | 1.08 |
| 5.75 | 1.10 | 1.10 | 1.09 | 0.84 | 0.93 | 0.85 | 0.80 | 0.87 | 0.97 | 0.79 | 0.86 | 0.91 | 0.99 | 1.00 | 1.02 |
| 5.85 | 1.08 | 1.08 | 1.11 | 0.82 | 0.91 | 0.79 | 0.93 | 0.86 | 0.99 | 0.90 | 0.89 | 0.98 | 1.02 | 1.05 | 1.07 |
| 5.95 | 1.05 | 1.02 | 1.08 | 0.84 | 0.92 | 0.74 | 0.87 | 0.88 | 0.96 | 0.86 | 0.87 | 0.87 | 1.07 | 1.03 | 0.99 |

At 2660 K:

| r (Å) | O–O | O–K | O–Rb | O–Ta | O–Au | K–K | K–Rb | K–Ta | K–Au | Rb–Rb | Rb–Ta | Rb–Au | Ta–Ta | Ta–Au | Au–Au |
| --- | --- | --- | --- | --- | --- | --- | --- | --- | --- | --- | --- | --- | --- | --- | --- |
| 1.15 | 0.05 | 0 | 0 | 0 | 0 | 0 | 0 | 0 | 0 | 0 | 0 | 0 | 0 | 0 | 0 |
| 1.25 | 0.09 | 0 | 0 | 0 | 0 | 0 | 0 | 0 | 0 | 0 | 0 | 0 | 0 | 0 | 0 |
| 1.35 | 0.04 | 0 | 0 | 0 | 0 | 0 | 0 | 0 | 0 | 0 | 0 | 0 | 0 | 0 | 0 |
| 1.45 | 0.05 | 0 | 0 | 0 | 0 | 0 | 0 | 0 | 0 | 0 | 0 | 0 | 0 | 0 | 0 |
| 1.55 | 0.03 | 0 | 0 | 0.04 | 0 | 0 | 0 | 0 | 0 | 0 | 0 | 0 | 0 | 0 | 0 |
| 1.65 | 0.02 | 0 | 0 | 1.50 | 0 | 0 | 0 | 0 | 0 | 0 | 0 | 0 | 0 | 0 | 0 |
| 1.75 | 0.01 | 0 | 0 | 7.21 | 0.15 | 0 | 0 | 0 | 0 | 0 | 0 | 0 | 0 | 0 | 0 |
| 1.85 | 0 | 0 | 0 | 10.61 | 1.04 | 0 | 0 | 0 | 0 | 0 | 0 | 0 | 0 | 0 | 0 |
| 1.95 | 0.01 | 0.01 | 0 | 8.68 | 2.21 | 0 | 0 | 0 | 0 | 0 | 0 | 0 | 0 | 0 | 0 |
| 2.05 | 0.03 | 0.07 | 0 | 5.42 | 2.56 | 0 | 0 | 0 | 0 | 0 | 0 | 0 | 0 | 0 | 0 |
| 2.15 | 0.09 | 0.26 | 0.05 | 2.88 | 1.96 | 0 | 0 | 0 | 0 | 0 | 0 | 0 | 0 | 0 | 0 |
| 2.25 | 0.25 | 0.66 | 0.18 | 1.52 | 1.36 | 0 | 0 | 0 | 0 | 0 | 0 | 0 | 0 | 0 | 0.17 |
| 2.35 | 0.56 | 1.02 | 0.41 | 0.83 | 0.92 | 0 | 0 | 0 | 0 | 0 | 0 | 0 | 0 | 0.01 | 1.51 |
| 2.45 | 0.95 | 1.43 | 0.87 | 0.50 | 0.74 | 0 | 0 | 0 | 0.08 | 0 | 0 | 0 | 0 | 0.08 | 5.41 |
| 2.55 | 1.42 | 1.62 | 1.17 | 0.36 | 0.56 | 0.02 | 0.01 | 0 | 0.06 | 0 | 0 | 0.04 | 0 | 0.21 | 7.26 |
| 2.65 | 1.88 | 1.55 | 1.34 | 0.28 | 0.53 | 0.04 | 0.04 | 0.01 | 0.18 | 0.04 | 0 | 0.09 | 0.01 | 0.39 | 8.18 |
| 2.75 | 2.19 | 1.59 | 1.42 | 0.24 | 0.59 | 0.17 | 0.07 | 0.02 | 0.27 | 0.02 | 0 | 0.16 | 0.07 | 0.61 | 7.14 |
| 2.85 | 2.42 | 1.52 | 1.48 | 0.24 | 0.59 | 0.20 | 0.17 | 0.08 | 0.71 | 0.04 | 0.01 | 0.41 | 0.28 | 0.97 | 5.17 |
| 2.95 | 2.45 | 1.38 | 1.38 | 0.24 | 0.61 | 0.23 | 0.23 | 0.12 | 0.74 | 0.17 | 0.06 | 0.68 | 0.77 | 1.10 | 4.61 |
| 3.05 | 2.25 | 1.21 | 1.32 | 0.25 | 0.70 | 0.41 | 0.37 | 0.31 | 0.93 | 0.16 | 0.13 | 0.76 | 1.21 | 1.25 | 3.02 |
| 3.15 | 1.91 | 1.13 | 1.22 | 0.30 | 0.74 | 0.53 | 0.37 | 0.48 | 1.18 | 0.38 | 0.22 | 1.00 | 1.74 | 1.31 | 2.71 |
| 3.25 | 1.62 | 1.04 | 1.18 | 0.34 | 0.74 | 0.55 | 0.50 | 0.73 | 1.31 | 0.49 | 0.36 | 1.29 | 1.98 | 1.49 | 2.13 |
| 3.35 | 1.31 | 1.04 | 1.09 | 0.41 | 0.79 | 0.53 | 0.47 | 0.96 | 1.30 | 0.49 | 0.64 | 1.43 | 2.12 | 1.48 | 1.96 |
| 3.45 | 1.10 | 1.00 | 1.05 | 0.47 | 0.80 | 0.67 | 0.57 | 1.33 | 1.31 | 0.60 | 0.88 | 1.37 | 2.34 | 1.57 | 1.86 |
| 3.55 | 0.93 | 0.94 | 0.99 | 0.59 | 0.83 | 0.68 | 0.69 | 1.50 | 1.40 | 0.72 | 1.14 | 1.29 | 2.57 | 1.55 | 1.67 |
| 3.65 | 0.85 | 0.91 | 0.92 | 0.65 | 0.85 | 0.71 | 0.85 | 1.76 | 1.27 | 0.72 | 1.42 | 1.38 | 2.59 | 1.48 | 1.40 |
| 3.75 | 0.81 | 0.87 | 0.90 | 0.78 | 0.86 | 0.79 | 0.84 | 1.83 | 1.22 | 0.74 | 1.61 | 1.43 | 2.51 | 1.34 | 1.39 |
| 3.85 | 0.80 | 0.90 | 0.93 | 0.86 | 0.92 | 1.01 | 1.03 | 1.95 | 1.14 | 0.93 | 1.72 | 1.32 | 2.09 | 1.22 | 1.25 |
| 3.95 | 0.80 | 0.83 | 0.88 | 0.96 | 0.90 | 0.98 | 1.06 | 1.98 | 1.18 | 0.96 | 1.72 | 1.33 | 1.41 | 1.03 | 1.10 |
| 4.05 | 0.77 | 0.89 | 0.89 | 1.09 | 0.97 | 0.90 | 0.95 | 1.90 | 1.12 | 0.91 | 1.92 | 1.24 | 1.02 | 0.91 | 1.40 |
| 4.15 | 0.74 | 0.91 | 0.88 | 1.16 | 0.93 | 1.21 | 1.05 | 1.92 | 1.14 | 0.97 | 1.83 | 1.16 | 0.71 | 0.88 | 1.13 |
| 4.25 | 0.72 | 0.93 | 0.90 | 1.27 | 1.00 | 0.96 | 0.99 | 1.66 | 1.01 | 1.27 | 1.83 | 1.24 | 0.59 | 0.80 | 1.05 |
| 4.35 | 0.73 | 0.91 | 0.88 | 1.34 | 1.07 | 1.06 | 1.13 | 1.66 | 1.15 | 1.05 | 1.73 | 1.22 | 0.48 | 0.77 | 1.04 |
| 4.45 | 0.74 | 0.99 | 0.91 | 1.37 | 1.12 | 1.09 | 1.22 | 1.41 | 1.00 | 1.28 | 1.55 | 1.14 | 0.49 | 0.77 | 1.15 |
| 4.55 | 0.75 | 0.98 | 0.92 | 1.35 | 1.16 | 1.12 | 1.11 | 1.34 | 0.94 | 1.00 | 1.52 | 0.98 | 0.42 | 0.75 | 1.10 |
| 4.65 | 0.81 | 1.01 | 0.96 | 1.37 | 1.17 | 1.21 | 0.96 | 1.22 | 0.94 | 1.10 | 1.31 | 1.11 | 0.48 | 0.80 | 0.95 |
| 4.75 | 0.84 | 1.11 | 0.98 | 1.30 | 1.17 | 1.08 | 1.12 | 1.14 | 0.91 | 1.08 | 1.20 | 1.01 | 0.49 | 0.80 | 1.20 |
| 4.85 | 0.88 | 1.15 | 1.05 | 1.25 | 1.09 | 1.07 | 1.07 | 1.08 | 0.88 | 1.23 | 1.10 | 1.00 | 0.52 | 0.78 | 1.14 |
| 4.95 | 0.93 | 1.15 | 1.06 | 1.14 | 1.08 | 1.25 | 1.20 | 1.06 | 0.96 | 1.10 | 1.12 | 1.10 | 0.58 | 0.82 | 1.16 |
| 5.05 | 0.98 | 1.21 | 1.11 | 1.05 | 1.02 | 0.91 | 1.10 | 0.97 | 0.90 | 1.05 | 1.00 | 1.00 | 0.64 | 0.86 | 1.21 |
| 5.15 | 1.04 | 1.20 | 1.13 | 0.99 | 0.99 | 0.93 | 1.10 | 0.89 | 0.98 | 0.90 | 0.96 | 0.85 | 0.71 | 0.87 | 1.23 |
| 5.25 | 1.09 | 1.22 | 1.16 | 0.94 | 0.98 | 0.96 | 1.01 | 0.85 | 0.94 | 1.03 | 0.90 | 0.91 | 0.72 | 0.88 | 1.32 |
| 5.35 | 1.10 | 1.18 | 1.17 | 0.90 | 0.95 | 0.94 | 1.01 | 0.86 | 0.95 | 0.93 | 0.91 | 0.94 | 0.75 | 0.97 | 1.09 |
| 5.45 | 1.12 | 1.18 | 1.18 | 0.86 | 0.95 | 0.99 | 0.97 | 0.87 | 0.87 | 1.01 | 0.85 | 0.93 | 0.86 | 0.87 | 1.04 |
| 5.55 | 1.14 | 1.15 | 1.18 | 0.84 | 0.95 | 0.88 | 0.98 | 0.84 | 0.88 | 1.00 | 0.87 | 0.92 | 0.91 | 0.98 | 1.20 |
| 5.65 | 1.13 | 1.14 | 1.15 | 0.83 | 0.92 | 0.98 | 0.87 | 0.91 | 0.84 | 0.95 | 0.90 | 0.99 | 0.98 | 0.96 | 1.04 |
| 5.75 | 1.11 | 1.09 | 1.13 | 0.84 | 0.93 | 0.91 | 0.92 | 0.87 | 0.96 | 0.96 | 0.85 | 0.89 | 0.94 | 1.05 | 1.05 |
| 5.85 | 1.09 | 1.04 | 1.10 | 0.83 | 0.93 | 0.99 | 0.93 | 0.91 | 0.83 | 0.84 | 0.87 | 0.91 | 0.99 | 1.02 | 1.22 |
| 5.95 | 1.07 | 1.05 | 1.07 | 0.85 | 0.95 | 0.87 | 0.87 | 0.88 | 0.93 | 0.86 | 0.89 | 0.91 | 0.99 | 1.04 | 1.02 |

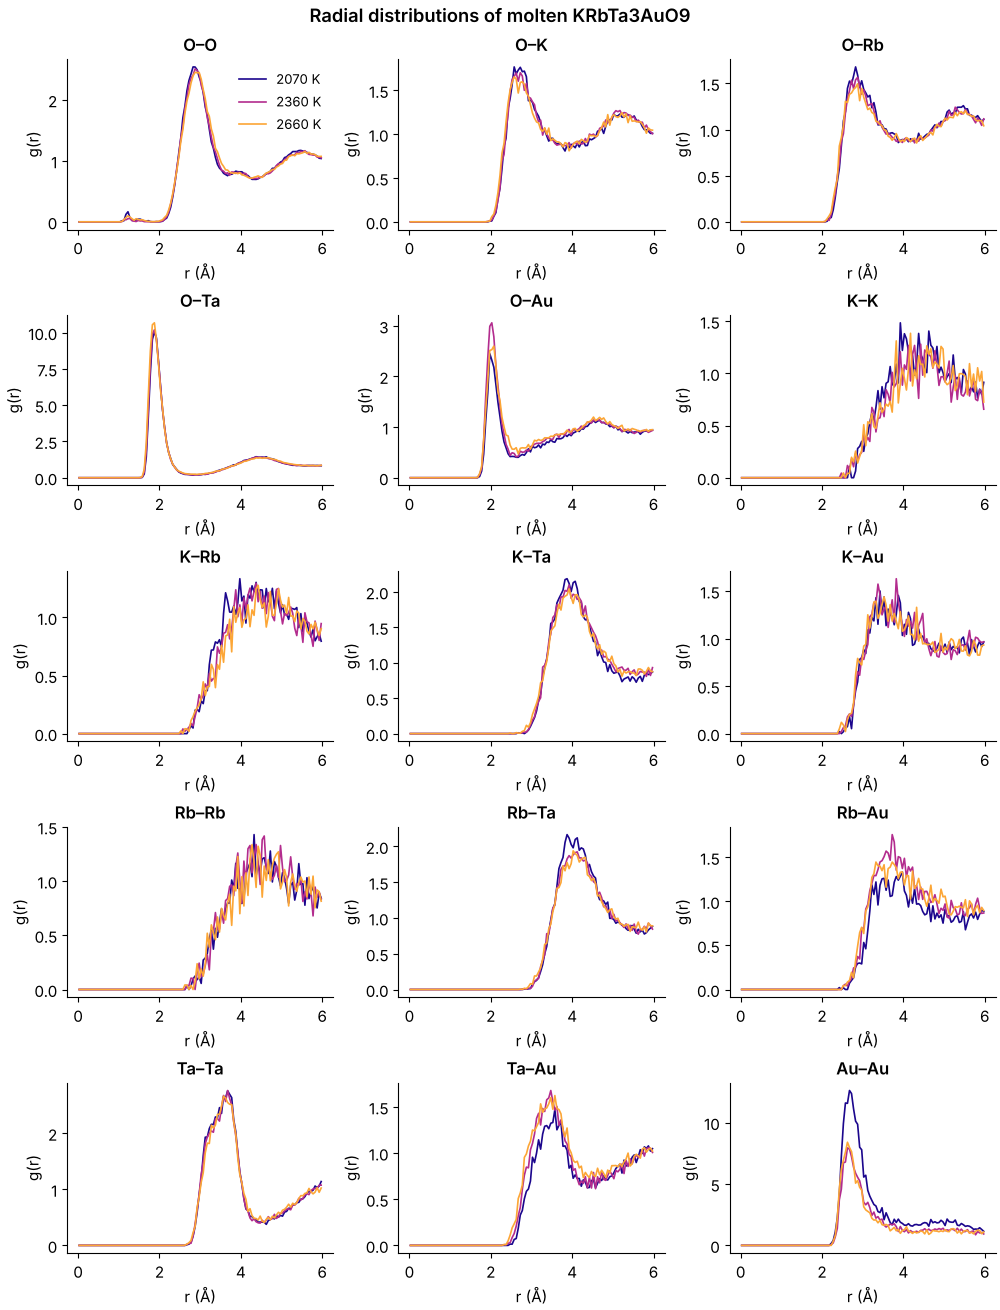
The radial distribution of each pair of elements in molten KRbTa3AuO9, at 2070, 2360 and 2660 K.

The number of neighbours is the integral of 4πr²ρ g(r) out to the minimum after the first peak, on the finer steps. A peak under 0.8 doesn't count, and a pair is left out unless g(r), smoothed, then falls to under 1 and under 0.6 of the peak within the range gathered.

| T (K) | Pair | Peak (Å) | Height | Minimum (Å) | Of the second round the first | Of the first round the second |
| --- | --- | --- | --- | --- | --- | --- |
| 2070 | O–O | 2.83 | 2.5 | 4.35 | 9.58 | 9.58 |
| 2360 | O–O | 2.88 | 2.5 | 4.35 | 9.15 | 9.15 |
| 2660 | O–O | 2.88 | 2.5 | 4.30 | 8.45 | 8.45 |
| 2070 | O–K | 2.73 | 1.8 | 3.85 | 0.70 | 6.26 |
| 2360 | O–K | 2.73 | 1.7 | 3.90 | 0.68 | 6.14 |
| 2660 | O–K | 2.58 | 1.7 | 3.95 | 0.65 | 5.88 |
| 2070 | O–Rb | 2.83 | 1.7 | 4.25 | 0.90 | 8.10 |
| 2360 | O–Rb | 2.88 | 1.6 | 3.95 | 0.67 | 6.06 |
| 2070 | O–Ta | 1.88 | 10.0 | 2.85 | 1.69 | 5.06 |
| 2360 | O–Ta | 1.88 | 10.2 | 2.90 | 1.66 | 4.97 |
| 2660 | O–Ta | 1.88 | 10.7 | 2.95 | 1.61 | 4.83 |
| 2070 | O–Au | 1.98 | 2.4 | 2.65 | 0.17 | 1.53 |
| 2360 | O–Au | 2.02 | 3.1 | 2.65 | 0.20 | 1.81 |
| 2660 | O–Au | 2.08 | 2.6 | 2.70 | 0.19 | 1.74 |
| 2070 | K–Ta | 3.88 | 2.2 | 5.60 | 6.91 | 2.30 |
| 2360 | K–Ta | 3.93 | 2.1 | 5.85 | 7.63 | 2.54 |
| 2660 | K–Ta | 3.93 | 2.0 | 5.55 | 6.10 | 2.03 |
| 2360 | K–Au | 3.38 | 1.6 | 4.90 | 1.31 | 1.31 |
| 2070 | Rb–Ta | 3.88 | 2.2 | 5.80 | 7.73 | 2.58 |
| 2360 | Rb–Ta | 4.12 | 1.9 | 5.65 | 6.72 | 2.24 |
| 2660 | Rb–Ta | 4.03 | 1.9 | 5.80 | 6.64 | 2.21 |
| 2360 | Rb–Au | 3.73 | 1.8 | 5.10 | 1.58 | 1.58 |
| 2070 | Ta–Ta | 3.68 | 2.8 | 4.60 | 3.94 | 3.94 |
| 2360 | Ta–Ta | 3.68 | 2.8 | 4.50 | 3.59 | 3.59 |
| 2660 | Ta–Ta | 3.58 | 2.7 | 4.60 | 3.44 | 3.44 |
| 2070 | Ta–Au | 3.58 | 1.5 | 4.40 | 0.80 | 2.39 |
| 2360 | Ta–Au | 3.48 | 1.7 | 4.40 | 0.87 | 2.62 |
| 2660 | Ta–Au | 3.58 | 1.6 | 4.40 | 0.87 | 2.62 |

The same integral, out to about a covalent bond's length, shows bonds between elements that were given negative nominal charges, which those charges don't allow for. The crystal's are counted for as many atoms. All runs began from one melt, so any beyond the crystal's may have formed while that was made.

| T (K) | Pair | Within (Å) | Bonds in the box |
| --- | --- | --- | --- |
| crystal at rest | O–O | 1.70 | 0.0 |
| 2070 | O–O | 1.70 | 2.6 |
| 2360 | O–O | 1.70 | 1.1 |
| 2660 | O–O | 1.70 | 2.2 |

## Diffusion

The mean squared displacement of O, in Å²:

| Time (ps) | 2070 K | 2360 K | 2660 K |
| --- | --- | --- | --- |
| 0.1 | 0.56 | 0.63 | 0.81 |
| 0.2 | 0.96 | 1.11 | 1.50 |
| 0.3 | 1.33 | 1.56 | 2.17 |
| 0.4 | 1.66 | 1.98 | 2.82 |
| 0.7 | 2.44 | 3.07 | 4.61 |
| 1.2 | 3.42 | 4.54 | 7.18 |
| 1.9 | 4.63 | 6.31 | 10.41 |
| 3.1 | 6.52 | 9.07 | 15.32 |
| 5.0 | 9.24 | 13.59 | 22.75 |
| 7.5 | 12.83 | 18.95 | 32.04 |
| 10.0 | 16.13 | 24.30 | 41.59 |
| 12.5 | 19.37 | 29.18 | 50.59 |
| 15.0 | 22.40 | 33.89 | 59.44 |
| 17.5 | 26.12 | 39.69 | 67.63 |
| 20.0 | 29.67 | 44.71 | 76.96 |

The mean squared displacement of K, in Å²:

| Time (ps) | 2070 K | 2360 K | 2660 K |
| --- | --- | --- | --- |
| 0.1 | 0.95 | 1.08 | 1.28 |
| 0.2 | 2.16 | 2.54 | 3.13 |
| 0.3 | 3.03 | 3.63 | 4.62 |
| 0.4 | 3.74 | 4.55 | 5.92 |
| 0.7 | 5.65 | 7.07 | 9.60 |
| 1.2 | 8.59 | 10.88 | 15.54 |
| 1.9 | 12.40 | 15.68 | 23.51 |
| 3.1 | 18.85 | 23.91 | 36.49 |
| 5.0 | 28.68 | 37.21 | 57.37 |
| 7.5 | 40.26 | 54.68 | 83.43 |
| 10.0 | 50.45 | 70.21 | 108.92 |
| 12.5 | 60.56 | 87.38 | 133.62 |
| 15.0 | 68.50 | 104.08 | 159.90 |
| 17.5 | 79.70 | 119.45 | 183.25 |
| 20.0 | 88.49 | 134.74 | 210.36 |

The mean squared displacement of Rb, in Å²:

| Time (ps) | 2070 K | 2360 K | 2660 K |
| --- | --- | --- | --- |
| 0.1 | 0.52 | 0.58 | 0.69 |
| 0.2 | 1.49 | 1.69 | 2.07 |
| 0.3 | 2.36 | 2.74 | 3.48 |
| 0.4 | 3.07 | 3.66 | 4.77 |
| 0.7 | 4.81 | 6.02 | 8.30 |
| 1.2 | 7.31 | 9.49 | 13.73 |
| 1.9 | 10.48 | 14.10 | 21.13 |
| 3.1 | 15.41 | 21.75 | 33.24 |
| 5.0 | 22.55 | 34.14 | 52.78 |
| 7.5 | 31.46 | 49.88 | 78.79 |
| 10.0 | 39.17 | 67.17 | 106.27 |
| 12.5 | 48.65 | 83.86 | 132.29 |
| 15.0 | 57.86 | 100.67 | 157.81 |
| 17.5 | 68.83 | 117.78 | 186.61 |
| 20.0 | 78.96 | 137.74 | 215.28 |

The mean squared displacement of Ta, in Å²:

| Time (ps) | 2070 K | 2360 K | 2660 K |
| --- | --- | --- | --- |
| 0.1 | 0.17 | 0.19 | 0.23 |
| 0.2 | 0.40 | 0.46 | 0.59 |
| 0.3 | 0.61 | 0.72 | 0.96 |
| 0.4 | 0.81 | 0.97 | 1.34 |
| 0.7 | 1.27 | 1.62 | 2.42 |
| 1.2 | 1.84 | 2.53 | 4.09 |
| 1.9 | 2.54 | 3.63 | 6.25 |
| 3.1 | 3.63 | 5.39 | 9.67 |
| 5.0 | 5.36 | 8.32 | 14.92 |
| 7.5 | 7.69 | 11.76 | 21.62 |
| 10.0 | 9.91 | 15.11 | 28.98 |
| 12.5 | 12.22 | 18.36 | 35.88 |
| 15.0 | 14.43 | 21.54 | 41.99 |
| 17.5 | 17.20 | 25.41 | 47.92 |
| 20.0 | 19.74 | 29.08 | 54.65 |

The mean squared displacement of Au, in Å²:

| Time (ps) | 2070 K | 2360 K | 2660 K |
| --- | --- | --- | --- |
| 0.1 | 0.21 | 0.24 | 0.28 |
| 0.2 | 0.62 | 0.71 | 0.88 |
| 0.3 | 1.05 | 1.21 | 1.57 |
| 0.4 | 1.45 | 1.69 | 2.27 |
| 0.7 | 2.52 | 2.99 | 4.34 |
| 1.2 | 3.98 | 4.86 | 7.54 |
| 1.9 | 5.75 | 7.14 | 11.62 |
| 3.1 | 8.42 | 10.93 | 18.15 |
| 5.0 | 12.51 | 16.78 | 27.90 |
| 7.5 | 17.15 | 23.78 | 40.36 |
| 10.0 | 21.50 | 30.62 | 51.23 |
| 12.5 | 25.87 | 37.52 | 61.70 |
| 15.0 | 30.51 | 43.83 | 68.09 |
| 17.5 | 35.82 | 48.99 | 75.08 |
| 20.0 | 42.81 | 53.96 | 83.55 |

D is a sixth of the slope between a tenth and four tenths of the run, with an error from resampling the atoms. The table has it in 10⁻⁵ cm²/s, which is a tenth of an Å²/ps.

| Element | 2070 K | 2360 K | 2660 K |
| --- | --- | --- | --- |
| O | 2.24 ± 0.10 | 3.44 ± 0.22 | 5.99 ± 0.23 |
| K | 6.58 ± 0.65 | 10.86 ± 1.29 | 16.89 ± 1.53 |
| Rb | 6.25 ± 0.66 | 11.43 ± 1.41 | 17.97 ± 1.50 |
| Ta | 1.59 ± 0.11 | 2.29 ± 0.16 | 4.40 ± 0.30 |
| Au | 3.27 ± 0.40 | 4.17 ± 0.43 | 6.03 ± 0.89 |

## Ionic conductivity

If the ions moved independently with their nominal charges, σ would be Σ N q² D / (V kT), which is 16.02 S/cm when q is in e, D in Å²/ps, V in Å³ and kT in eV. At 2070 K that is 16.02 × (288 × 2² × 0.2242 + 32 × 1² × 0.6580 + 32 × 1² × 0.6254 + 96 × 5² × 0.1588 + 32 × 1² × 0.3268)/(10337 × 0.1784) = 6.00 S/cm. Ions that are bound in a complex move together and carry less. So the second value uses the growth of the squared total dipole, Σ q r, between 1 and 3 ps, in the place of 6 t Σ N q² D. Its error is from five blocks.

| T (K) | Independent (S/cm) | Dipole's growth over 6 t V (e²/Å ps) | Together (S/cm) |
| --- | --- | --- | --- |
| 2070 | 6.00 ± 0.25 | 2.78e-2 ± 7.16e-3 | 2.50 ± 0.64 |
| 2360 | 7.48 ± 0.33 | 3.21e-2 ± 6.76e-3 | 2.53 ± 0.53 |
| 2660 | 11.22 ± 0.46 | 3.24e-2 ± 8.91e-3 | 2.26 ± 0.62 |

## Viscosity

The viscosity is V/kT times the integral of a shear stress's correlation with itself. Five independent shear stresses were followed, each in two halves of the run, and the error is the standard error of those ten. The table has the integral in mPa s against its upper limit.

| Limit (ps) | 2070 K | 2360 K | 2660 K |
| --- | --- | --- | --- |
| 0.2 | 1.97 ± 0.15 | 1.34 ± 0.08 | 1.02 ± 0.05 |
| 0.4 | 2.70 ± 0.28 | 1.63 ± 0.13 | 1.15 ± 0.09 |
| 0.6 | 3.20 ± 0.39 | 1.83 ± 0.15 | 1.26 ± 0.12 |
| 0.8 | 3.69 ± 0.51 | 2.00 ± 0.18 | 1.28 ± 0.14 |
| 1.0 | 4.13 ± 0.58 | 2.11 ± 0.20 | 1.41 ± 0.19 |
| 1.2 | 4.47 ± 0.68 | 2.17 ± 0.23 | 1.43 ± 0.22 |
| 1.4 | 4.70 ± 0.76 | 2.29 ± 0.26 | 1.43 ± 0.25 |
| 1.6 | 4.97 ± 0.88 | 2.40 ± 0.29 | 1.48 ± 0.30 |
| 1.8 | 5.23 ± 0.96 | 2.52 ± 0.34 | 1.53 ± 0.33 |
| 2.0 | 5.42 ± 1.02 | 2.61 ± 0.36 | 1.63 ± 0.32 |
| 2.2 | 5.58 ± 1.10 | 2.72 ± 0.39 | 1.60 ± 0.33 |
| 2.4 | 5.76 ± 1.19 | 2.76 ± 0.47 | 1.68 ± 0.35 |
| 2.6 | 5.72 ± 1.25 | 2.86 ± 0.50 | 1.72 ± 0.38 |
| 2.8 | 5.76 ± 1.33 | 2.93 ± 0.49 | 1.69 ± 0.38 |
| 3.0 | 5.70 ± 1.40 | 2.92 ± 0.48 | 1.66 ± 0.43 |
| 3.2 | 5.80 ± 1.49 | 2.87 ± 0.47 | 1.70 ± 0.44 |
| 3.4 | 5.94 ± 1.56 | 2.91 ± 0.49 | 1.74 ± 0.46 |
| 3.6 | 6.07 ± 1.63 | 2.90 ± 0.52 | 1.63 ± 0.48 |
| 3.8 | 6.23 ± 1.69 | 2.77 ± 0.56 | 1.65 ± 0.49 |
| 4.0 | 6.36 ± 1.74 | 2.62 ± 0.60 | 1.69 ± 0.50 |

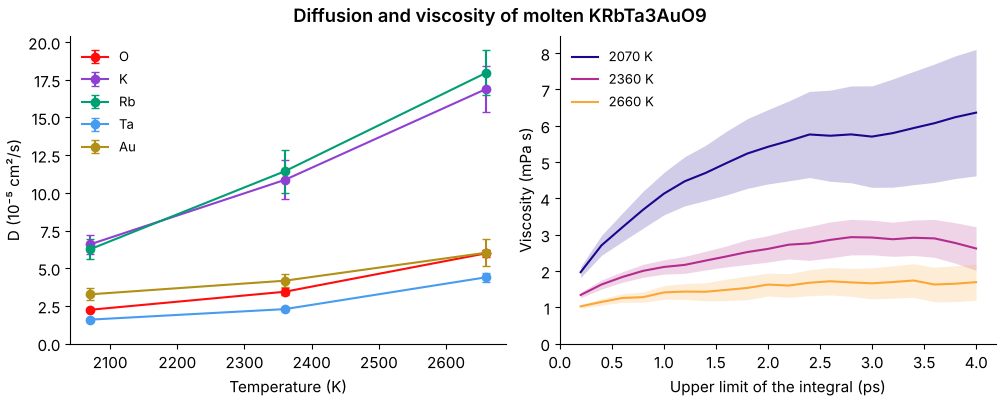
Each element's diffusion coefficient in molten KRbTa3AuO9 against temperature (left), and the Green–Kubo integral of its shear stress with its standard error (right). Its noise grows with the limit, so a viscosity is read from the first stretch that rises by under 15%, if there is one, and leaves out any later drift.

Noise grows with the limit, so the value taken is the mean over the first stretch, from 0.6, 1, 1.4 or 2 ps to twice that, in which the integral rises by under 15%. Half that stretch's change is added to its error in quadrature. Failing such a stretch the last is used, and gives only a lower limit if the rise is larger than the error. At 2070 K it is 5.85 ± 1.48 mPa s, from 2 to 4 ps. At 2360 K it is 2.81 ± 0.48 mPa s, from 2 to 4 ps. At 2660 K it is 1.34 ± 0.19 mPa s, from 0.6 to 1.2 ps.
